# Inelastic neutron scattering: NaCr3Cl8O, polymorph F1

The nominal charges in NaCr3Cl8O are Na +1, Cr +3, Cl -1 and O -2.

The phonons here are calculated in the learned interatomic potential that was used for the structure search.

A neutron that creates a phonon loses that phonon's energy, so the scattering at each momentum transfer Q maps the spectrum. For one mode of angular frequency ω and eigenvector e, the strength is |Σ b·exp(−Q·U·Q/2)·(Q·e)/√m|²·(n + 1)·ħ/(2ω). Σ runs over the primitive cell's N atoms, b is the natural element's coherent scattering length in pymatgen's table, U the atom's mean square displacement, m its mass and n the mode's occupation. The dynamical matrix is taken at Q with the atoms' positions in its phases, so e already holds the phase factor through which the atoms interfere. S(Q, E) is the sum of the strengths in an energy bin, averaged over the directions of Q, and divided by N and by the bin's width. Modes under 0.1 THz are left out.

Polymorph F1's values are those of ordering S1 (P-1, 26 atoms) alone. It stands for 100% of the weight at 300 K, which is its own and that of any other orderings that weren't calculated and are assigned to it. It is periodic, so disorder among the sites isn't included.

## Polymorph F1

The phonons are the learned potential's, from a supercell of 1846 atoms. In each of 40 shells of Q, 0.25 1/Å thick, 100 vectors were drawn at random. The table gives S(Q, E) in thousandths of fm² per meV and atom, averaged over ranges of Q in 1/Å. Empty rows are skipped. Below the optical modes the scattering comes from few of the vectors, and is the least sure. Warming fills the low modes, but its thermal factor also weakens every one-phonon line, so the warm spectrum can lie under the cold one at high energies.

| Energy (meV) | 20 K, Q 0 to 2 | 20 K, Q 2 to 4 | 20 K, Q 4 to 6 | 20 K, Q 6 to 8 | 20 K, Q 8 to 10 | 300 K, Q 2 to 10 |
| --- | --- | --- | --- | --- | --- | --- |
| 0.0 to 2.2 | 0.6 | 17.2 | 35.5 | 80.2 | 101.1 | 329.6 |
| 2.2 to 4.3 | 1.5 | 49.8 | 106.8 | 180.7 | 258.5 | 574.9 |
| 4.3 to 6.5 | 3.8 | 64.9 | 179.3 | 274.6 | 422.3 | 623.6 |
| 6.5 to 8.7 | 5.3 | 77.6 | 189.5 | 374.2 | 541.7 | 602.8 |
| 8.7 to 10.8 | 4.3 | 45.1 | 115.7 | 220.7 | 321.0 | 288.4 |
| 10.8 to 13.0 | 4.9 | 48.8 | 128.9 | 219.5 | 355.7 | 250.7 |
| 13.0 to 15.2 | 11.2 | 97.2 | 238.7 | 438.7 | 638.9 | 410.2 |
| 15.2 to 17.3 | 10.5 | 74.7 | 190.5 | 320.3 | 475.4 | 284.0 |
| 17.3 to 19.5 | 8.6 | 60.1 | 143.9 | 258.1 | 399.2 | 214.1 |
| 19.5 to 21.7 | 5.5 | 36.1 | 89.9 | 161.5 | 244.2 | 124.4 |
| 21.7 to 23.8 | 4.2 | 30.5 | 83.6 | 141.1 | 209.1 | 104.9 |
| 23.8 to 26.0 | 2.7 | 25.0 | 63.4 | 100.6 | 157.7 | 76.8 |
| 26.0 to 28.2 | 1.7 | 14.4 | 33.3 | 57.8 | 91.7 | 42.2 |
| 28.2 to 30.3 | 5.2 | 43.5 | 109.5 | 206.1 | 302.7 | 136.7 |
| 30.3 to 32.5 | 5.7 | 46.9 | 111.4 | 213.1 | 303.4 | 134.9 |
| 32.5 to 34.7 | 8.3 | 45.1 | 114.7 | 210.5 | 303.9 | 130.3 |
| 34.7 to 36.8 | 2.7 | 12.9 | 35.1 | 65.5 | 84.6 | 37.5 |
| 36.8 to 39.0 | 5.5 | 25.7 | 67.8 | 124.8 | 185.1 | 73.9 |
| 39.0 to 41.2 | 2.5 | 10.1 | 29.6 | 55.3 | 77.6 | 30.9 |
| 41.2 to 43.3 | 2.2 | 9.3 | 29.0 | 53.0 | 76.0 | 29.6 |
| 43.3 to 45.5 | 1.6 | 6.3 | 22.3 | 35.6 | 52.0 | 20.2 |
| 45.5 to 47.7 | 1.4 | 5.6 | 18.3 | 35.2 | 50.9 | 18.5 |
| 47.7 to 49.8 | 0.1 | 0.6 | 2.5 | 3.9 | 6.5 | 2.2 |
| 73.7 to 75.8 | 0.9 | 5.4 | 13.7 | 21.4 | 36.1 | 12.3 |
| 78.0 to 80.2 | 0.0 | 0.0 | 0.0 | 0.0 | 0.0 | 0.0 |
| 80.2 to 82.3 | 0.7 | 4.6 | 11.8 | 20.6 | 33.3 | 11.6 |
| 82.3 to 84.5 | 0.1 | 0.5 | 1.2 | 3.0 | 3.2 | 1.3 |

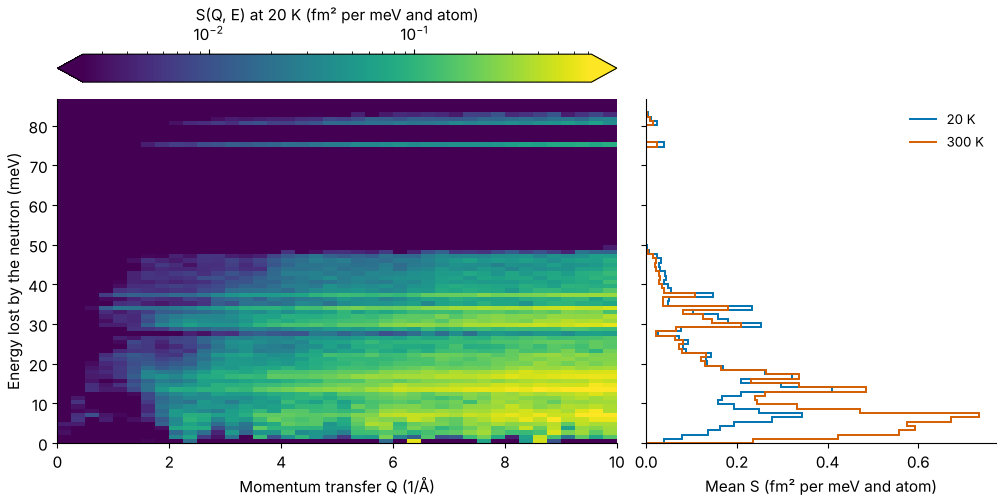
The coherent one-phonon scattering by a powder of F1 at 20 K (left, on a logarithmic scale), and its mean over Q from 2 to 10 1/Å at two temperatures (right). The speckle comes from sampling 100 vectors in each shell of Q.

These are the peaks of the mean spectrum at 20 K. A peak is a bin, 1.08 meV wide, that stands over three combined standard errors above the dip between it and any higher one. The search starts after the first bin that lies wholly above 0.1 THz, and at most the ten highest are listed.

| Energy (meV) | THz | S (fm² per meV and atom) | Standard error of S over ten batches of directions |
| --- | --- | --- | --- |
| 7.0 | 1.70 | 0.3431 | ±0.0116 |
| 13.5 | 3.27 | 0.4103 | ±0.0103 |
| 16.8 | 4.06 | 0.3205 | ±0.0066 |
| 25.5 | 6.16 | 0.0931 | ±0.0025 |
| 29.8 | 7.20 | 0.2542 | ±0.0041 |
| 34.1 | 8.25 | 0.2329 | ±0.0035 |
| 37.4 | 9.04 | 0.1479 | ±0.0026 |
| 46.0 | 11.13 | 0.0318 | ±0.0008 |
| 75.3 | 18.21 | 0.0383 | ±0.0008 |
| 80.7 | 19.52 | 0.0236 | ±0.0009 |

## Limits

As a test, six supercells were drawn from the harmonic phonons' own distribution of displacements, with zero-point motion. This is the rms force that the harmonic constants miss in them, as a share of the whole, at the first of 100, 300 and 600 K where it passes 40%. The test's supercell is smaller than the phonons', and has harmonic constants of its own. A large share need not shift an element's mean frequency much.

| T (K) | All atoms of F1 | O | Na | Cl | Cr |
| --- | --- | --- | --- | --- | --- |
| 600 | 30% | 24% | 53% | 30% | 30% |

The bars cover the sampling alone. Incoherent scattering, absorption, scattering by several phonons and the modes' widths are left out, as is which Q and E an instrument can reach. For Na in F1 53% of the rms force isn't harmonic at 600 K, so that element's motion is rough from there. No separate long-range electric term is added to the phonons, so the splitting of longitudinal from transverse optical modes is missing at Γ and rough near it. The potential has no spins, and magnetic scattering is left out.
